# Phonon polaritons: BaCaPb4Br2O5, polymorph F1

The nominal charges in BaCaPb4Br2O5 are Ba +2, Ca +2, Pb +2, Br -1 and O -2.

The state of this polymorph that was run is F1-1.

The modes are from r²SCAN+rVV10, and the response to a field from r²SCAN, in our DFT code.

Light and a polar vibration of the same frequency mix into a phonon polariton. Its wave vector is k = 2πν√ε(ν), where ε(ν) is ε∞ plus each mode's S/(ν₀² − ν²). The strengths S follow from the Born charges and the modes, and are printed in the log of the infrared spectrum.

With ε∞ of 4.843, 4.740 and 4.696 along x, y and z, and without damping, these give the following. A dash marks a negative permittivity, at which no wave travels.

| cm⁻¹ | ε xx | ε yy | ε zz | k/2π along x, y, z's fields (cm⁻¹) |
| --- | --- | --- | --- | --- |
| 10.4 | 11.83 | 12.90 | 13.75 | 36 37 39 |
| 20.4 | 12.06 | 14.81 | 14.15 | 71 79 77 |
| 30.4 | 11.06 | -13.27 | 15.02 | 101 – 118 |
| 40.4 | 12.52 | 17.73 | 17.05 | 143 170 167 |
| 50.4 | 13.46 | 4.85 | 35.56 | 185 111 301 |
| 60.4 | 16.76 | 5.04 | -193.79 | 247 136 – |
| 70.4 | 14.05 | 7.64 | -172.45 | 264 195 – |
| 80.4 | 15.00 | 8.52 | 11.38 | 311 235 271 |
| 90.4 | 20.72 | 11.41 | 70.63 | 411 305 760 |
| 100.4 | 10.04 | -104.96 | 6.18 | 318 – 250 |
| 110.4 | 18.73 | 4.34 | 4.98 | 478 230 246 |
| 120.4 | 29.22 | 13.69 | 7.06 | 651 445 320 |
| 130.4 | -122.03 | 4.19 | 8.06 | – 267 370 |
| 140.4 | -8.65 | 5.64 | 8.65 | – 333 413 |
| 150.4 | -0.12 | 6.24 | 9.52 | – 376 464 |
| 160.4 | -1.18 | 6.62 | 9.71 | – 413 500 |
| 170.4 | 3.08 | 6.91 | 10.45 | 299 448 551 |
| 180.4 | 4.53 | 7.16 | 11.36 | 384 483 608 |
| 190.4 | 5.57 | 7.38 | 11.98 | 449 517 659 |
| 200.4 | 6.59 | 7.61 | 13.46 | 514 553 735 |
| 210.4 | 7.96 | 7.85 | 16.02 | 594 590 842 |
| 220.4 | 13.53 | 8.15 | 23.26 | 811 629 1063 |
| 230.4 | 3.54 | 9.04 | -138.99 | 433 693 – |
| 240.4 | 6.56 | 13.42 | 1.15 | 616 881 258 |
| 250.4 | 8.02 | 7.76 | 8.50 | 709 698 730 |
| 260.4 | 9.57 | 8.48 | 17.52 | 805 758 1090 |
| 270.4 | 11.93 | 9.00 | -16.35 | 934 811 – |
| 280.4 | 18.05 | 9.61 | 3.02 | 1191 869 487 |
| 290.4 | 147.51 | 10.60 | 6.87 | 3527 945 761 |
| 300.4 | -7.44 | 15.60 | 9.16 | – 1187 909 |
| 310.4 | 0.63 | 12.91 | 12.21 | 247 1115 1084 |
| 320.4 | 3.71 | 8.13 | 17.58 | 617 914 1344 |
| 330.4 | 5.96 | 11.24 | 40.72 | 807 1108 2108 |
| 340.4 | 8.34 | 14.76 | -29.17 | 983 1308 – |
| 350.4 | 13.25 | 27.94 | -3.95 | 1275 1852 – |
| 360.4 | 39.47 | -18.72 | 1.55 | 2264 – 449 |
| 370.4 | -20.70 | 0.83 | 4.46 | – 337 782 |
| 380.4 | -5.21 | 4.73 | 6.72 | – 827 986 |
| 390.4 | -1.47 | 6.82 | 8.07 | – 1019 1109 |
| 400.4 | 0.33 | 8.52 | 11.38 | 229 1168 1351 |
| 410.4 | 1.46 | 10.49 | 15.60 | 496 1329 1621 |
| 420.4 | 2.36 | -45.85 | 24.66 | 646 – 2088 |
| 430.4 | 3.47 | 13.13 | 78.67 | 802 1559 3817 |
| 440.4 | 3.70 | 17.80 | -13.59 | 847 1858 – |
| 450.4 | -0.56 | 27.23 | -88.51 | – 2350 – |
| 460.4 | 2.38 | 67.10 | -17.81 | 711 3771 – |
| 470.4 | 3.07 | -90.05 | -9.66 | 825 – – |
| 480.4 | 3.52 | -22.97 | -6.09 | 902 – – |
| 490.4 | 3.91 | -11.64 | -4.02 | 970 – – |
| 500.4 | 4.30 | -6.93 | -2.64 | 1038 – – |
| 510.4 | 4.76 | -4.33 | -1.64 | 1113 – – |
| 520.4 | 5.37 | -2.67 | -0.89 | 1206 – – |
| 530.4 | 6.37 | -1.50 | -0.30 | 1339 – – |
| 540.4 | 8.67 | -0.34 | 0.18 | 1591 – 232 |
| 550.4 | 23.20 | -0.15 | 0.59 | 2651 – 422 |
| 560.4 | -7.44 | 0.41 | 0.95 | – 360 546 |
| 570.4 | -0.62 | 0.84 | 0.90 | – 524 542 |
| 580.4 | 1.08 | 1.20 | 1.41 | 602 635 688 |
| 590.4 | 1.87 | 1.49 | 1.64 | 807 721 756 |
| 600.4 | 2.34 | 1.75 | 1.84 | 919 793 814 |
| 610.4 | 2.66 | 1.97 | 2.01 | 995 856 866 |
| 620.4 | 2.89 | 2.16 | 2.17 | 1055 911 913 |
| 630.4 | 3.07 | 2.33 | 2.31 | 1105 961 957 |
| 640.4 | 3.22 | 2.47 | 2.43 | 1149 1007 999 |
| 650.4 | 3.34 | 2.61 | 2.55 | 1188 1050 1038 |
| 660.4 | 3.44 | 2.73 | 2.65 | 1225 1091 1075 |
| 670.4 | 3.53 | 2.84 | 2.75 | 1259 1129 1111 |
| 680.4 | 3.60 | 2.94 | 2.84 | 1292 1166 1146 |
| 690.4 | 3.67 | 3.03 | 2.92 | 1323 1201 1180 |
| 700.4 | 3.73 | 3.11 | 2.99 | 1353 1235 1212 |
| 710.4 | 3.79 | 3.18 | 3.07 | 1382 1268 1244 |

Where some of the whole tensor's principal values are negative and others positive the crystal is hyperbolic, and guides light on cones. These are the ranges over which the number of negative values stays the same, leaving out those narrower than 3 cm⁻¹:

| From (cm⁻¹) | To (cm⁻¹) | Signs |
| --- | --- | --- |
| 45 | 49 | one principal value negative |
| 60 | 64 | one principal value negative |
| 100 | 104 | one principal value negative |
| 129 | 151 | one principal value negative |
| 158 | 161 | one principal value negative |
| 224 | 227 | one principal value negative |
| 230 | 239 | one principal value negative |
| 267 | 276 | one principal value negative |
| 291 | 296 | one principal value negative |
| 296 | 303 | one principal value negative |
| 304 | 309 | one principal value negative |
| 336 | 356 | one principal value negative |
| 357 | 364 | one principal value negative |
| 365 | 369 | two negative |
| 369 | 389 | one principal value negative |
| 389 | 398 | one principal value negative |
| 437 | 442 | one principal value negative |
| 451 | 466 | one principal value negative |
| 466 | 536 | two negative |
| 536 | 541 | one principal value negative |
| 542 | 553 | one principal value negative |
| 554 | 569 | one principal value negative |
| 569 | 573 | one principal value negative |

A flat face binds a surface polariton near where ε rises through −1, and a small sphere resonates where it rises through −2. Taking each axis as if it were isotropic, and leaving out crossings that lie within 1 cm⁻¹ of a mode with strength along that axis:

| Axis | ε = −1 (cm⁻¹) | ε = −2 (cm⁻¹) |
| --- | --- | --- |
| x | 95, 149, 161, 227, 307, 392, 450, 569 | 95, 147, 160, 227, 306, 388, 449, 566 |
| y | 31, 49, 54, 105, 124, 315, 368, 536, 543 | 31, 48, 54, 104, 124, 315, 367, 526 |
| z | 65, 72, 95, 105, 239, 276, 355, 442, 519 | 65, 71, 95, 105, 238, 275, 353, 442, 506 |

With a break of under 0.5 cm⁻¹ taken as none, the widest band in which ε is under −1 is 364.4–392.5 cm⁻¹ along x, 466.4–535.5 cm⁻¹ along y and 448.5–518.8 cm⁻¹ along z. Such a band can end within 1 cm⁻¹ of a mode, and so at a crossing that the table leaves out.

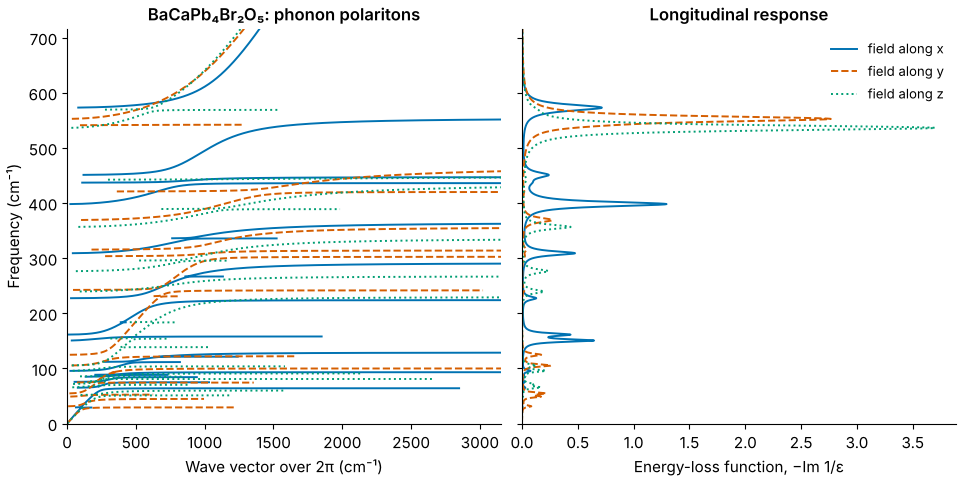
Left: the dispersion of light in polymorph F1 of BaCaPb4Br2O5, without damping, for a field along each Cartesian axis. No wave travels where a curve is missing. Right: the energy-loss function with the assumed widths, which peaks at the longitudinal frequencies.

The widest ranges over which it is hyperbolic without a break, on a grid with steps of 0.12 cm⁻¹, are 447–541, 336–398 and 129–151 cm⁻¹.
